# Inelastic neutron scattering: Na4MnSiPt2Pb4CSeF36, polymorph F2

The nominal charges in Na4MnSiPt2Pb4CSeF36 are Na +1, Mn +4, Si +4, Pt +4, Pb +2, C +4, Se +4 and F -1.

The phonons here are calculated in the learned interatomic potential that was used for the structure search.

A neutron that creates a phonon loses that phonon's energy, so the scattering at each momentum transfer Q maps the spectrum. For one mode of angular frequency ω and eigenvector e, the strength is |Σ b·exp(−Q·U·Q/2)·(Q·e)/√m|²·(n + 1)·ħ/(2ω). Σ runs over the primitive cell's N atoms, b is the natural element's coherent scattering length in pymatgen's table, U the atom's mean square displacement, m its mass and n the mode's occupation. The dynamical matrix is taken at Q with the atoms' positions in its phases, so e already holds the phase factor through which the atoms interfere. S(Q, E) is the sum of the strengths in an energy bin, averaged over the directions of Q, and divided by N and by the bin's width. Modes under 0.1 THz are left out.

Polymorph F2 is an ensemble of orderings, and the values are those of ordering F2-1 (P1, 50 atoms) alone. It stands for 96% of the weight at 300 K, which is its own and that of any other orderings that weren't calculated and are assigned to it. It is periodic, so disorder among the sites isn't included.

## Polymorph F2

The phonons are the learned potential's, from a supercell of 3100 atoms. In each of 40 shells of Q, 0.25 1/Å thick, 100 vectors were drawn at random. The table gives S(Q, E) in thousandths of fm² per meV and atom, averaged over ranges of Q in 1/Å. Empty rows are skipped. Below the optical modes the scattering comes from few of the vectors, and is the least sure. Warming fills the low modes, but its thermal factor also weakens every one-phonon line, so the warm spectrum can lie under the cold one at high energies.

| Energy (meV) | 20 K, Q 0 to 2 | 20 K, Q 2 to 4 | 20 K, Q 4 to 6 | 20 K, Q 6 to 8 | 20 K, Q 8 to 10 | 300 K, Q 2 to 10 |
| --- | --- | --- | --- | --- | --- | --- |
| 0.0 to 2.6 | 3.7 | 37.3 | 79.7 | 138.6 | 241.1 | 471.3 |
| 2.6 to 5.2 | 7.1 | 70.8 | 185.7 | 319.6 | 446.5 | 572.1 |
| 5.2 to 7.8 | 7.6 | 70.7 | 172.8 | 299.2 | 409.3 | 360.9 |
| 7.8 to 10.5 | 6.3 | 66.9 | 162.9 | 272.3 | 378.0 | 242.0 |
| 10.5 to 13.1 | 5.6 | 55.3 | 134.2 | 224.3 | 308.9 | 161.6 |
| 13.1 to 15.7 | 3.6 | 35.7 | 84.1 | 142.8 | 202.9 | 94.2 |
| 15.7 to 18.3 | 2.0 | 19.4 | 45.4 | 74.8 | 108.8 | 45.6 |
| 18.3 to 20.9 | 2.1 | 19.7 | 46.7 | 78.9 | 106.7 | 43.3 |
| 20.9 to 23.5 | 1.0 | 8.1 | 20.0 | 32.8 | 46.8 | 18.4 |
| 23.5 to 26.2 | 1.8 | 12.5 | 30.3 | 53.8 | 73.8 | 25.6 |
| 26.2 to 28.8 | 2.5 | 14.6 | 36.4 | 63.2 | 86.5 | 27.2 |
| 28.8 to 31.4 | 2.2 | 14.2 | 36.2 | 61.1 | 85.7 | 25.9 |
| 31.4 to 34.0 | 2.3 | 17.0 | 41.8 | 71.9 | 102.4 | 29.4 |
| 34.0 to 36.6 | 2.4 | 14.5 | 37.8 | 64.4 | 88.8 | 25.1 |
| 36.6 to 39.2 | 1.6 | 8.0 | 20.5 | 36.8 | 51.4 | 14.3 |
| 39.2 to 41.9 | 1.6 | 6.1 | 16.0 | 28.5 | 40.9 | 10.3 |
| 41.9 to 44.5 | 0.9 | 3.6 | 9.6 | 16.4 | 23.7 | 6.4 |
| 44.5 to 47.1 | 1.0 | 3.7 | 10.2 | 18.4 | 24.5 | 6.7 |
| 47.1 to 49.7 | 0.9 | 3.4 | 9.5 | 17.8 | 22.4 | 5.8 |
| 49.7 to 52.3 | 1.1 | 3.9 | 11.6 | 19.7 | 26.4 | 5.4 |
| 52.3 to 54.9 | 0.2 | 1.4 | 3.5 | 5.5 | 7.2 | 1.0 |
| 54.9 to 57.6 | 0.5 | 2.7 | 6.8 | 10.5 | 15.4 | 2.9 |
| 57.6 to 60.2 | 0.4 | 3.0 | 8.4 | 14.1 | 20.3 | 4.5 |
| 60.2 to 62.8 | 0.5 | 4.0 | 11.0 | 18.0 | 26.4 | 6.2 |
| 62.8 to 65.4 | 0.1 | 1.3 | 3.1 | 5.4 | 7.1 | 1.8 |
| 65.4 to 68.0 | 0.2 | 1.2 | 2.9 | 4.9 | 7.2 | 1.7 |
| 68.0 to 70.6 | 0.3 | 1.9 | 5.3 | 8.5 | 13.5 | 3.5 |
| 70.6 to 73.3 | 0.7 | 5.0 | 13.6 | 22.9 | 33.5 | 8.8 |
| 73.3 to 75.9 | 0.9 | 4.4 | 11.6 | 20.3 | 30.1 | 7.8 |
| 75.9 to 78.5 | 0.4 | 1.8 | 6.7 | 10.2 | 14.2 | 2.9 |
| 78.5 to 81.1 | 0.5 | 2.6 | 10.6 | 15.8 | 21.6 | 4.1 |
| 81.1 to 83.7 | 0.4 | 1.3 | 3.8 | 7.0 | 9.1 | 2.1 |
| 86.3 to 89.0 | 0.1 | 0.8 | 1.3 | 2.9 | 4.0 | 0.9 |
| 89.0 to 91.6 | 0.1 | 0.9 | 1.7 | 3.6 | 4.8 | 1.1 |
| 91.6 to 94.2 | 0.1 | 0.7 | 1.0 | 2.3 | 3.4 | 0.7 |
| 94.2 to 96.8 | 0.2 | 0.7 | 1.7 | 3.6 | 4.3 | 1.1 |
| 99.4 to 102.0 | 0.1 | 0.6 | 1.1 | 2.7 | 3.1 | 0.8 |
| 112.5 to 115.1 | 0.2 | 0.5 | 2.0 | 2.7 | 3.7 | 0.6 |
| 151.8 to 154.4 | 0.0 | 0.2 | 0.2 | 0.6 | 0.8 | 0.1 |
| 154.4 to 157.0 | 0.1 | 1.3 | 1.9 | 3.5 | 6.1 | 0.9 |
| 159.6 to 162.2 | 0.1 | 1.3 | 2.0 | 4.4 | 6.2 | 1.0 |
| 162.2 to 164.8 | 0.1 | 1.3 | 2.0 | 4.2 | 5.9 | 1.1 |

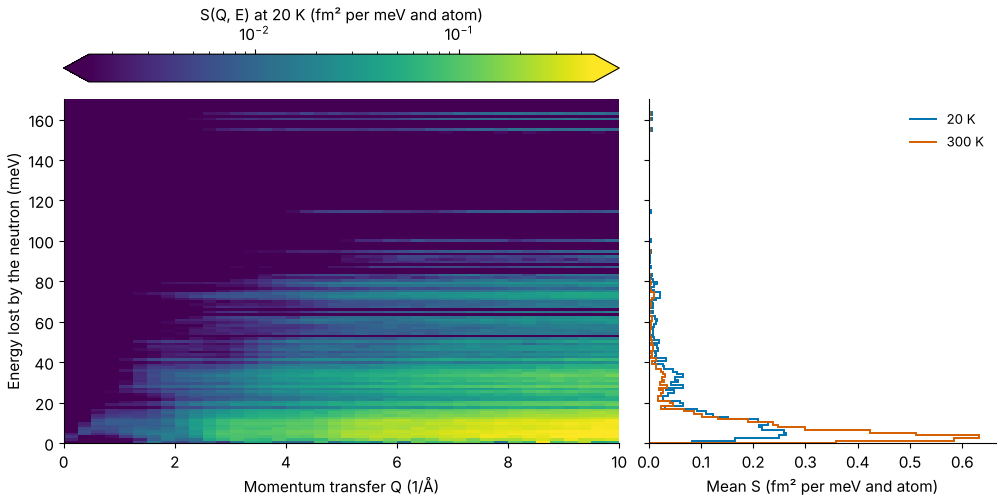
The coherent one-phonon scattering by a powder of F2 at 20 K (left, on a logarithmic scale), and its mean over Q from 2 to 10 1/Å at two temperatures (right). The speckle comes from sampling 100 vectors in each shell of Q.

These are the peaks of the mean spectrum at 20 K. A peak is a bin, 1.31 meV wide, that stands over three combined standard errors above the dip between it and any higher one. The search starts after the first bin that lies wholly above 0.1 THz, and at most the ten highest are listed.

| Energy (meV) | THz | S (fm² per meV and atom) | Standard error of S over ten batches of directions |
| --- | --- | --- | --- |
| 4.6 | 1.11 | 0.2627 | ±0.0039 |
| 9.8 | 2.37 | 0.2291 | ±0.0011 |
| 19.0 | 4.59 | 0.0656 | ±0.0005 |
| 25.5 | 6.17 | 0.0490 | ±0.0008 |
| 28.1 | 6.80 | 0.0665 | ±0.0007 |
| 30.7 | 7.43 | 0.0562 | ±0.0006 |
| 33.4 | 8.07 | 0.0655 | ±0.0006 |
| 41.2 | 9.96 | 0.0328 | ±0.0005 |
| 50.4 | 12.18 | 0.0206 | ±0.0003 |
| 72.6 | 17.56 | 0.0226 | ±0.0002 |

## Limits

As a test, six supercells were drawn from the harmonic phonons' own distribution of displacements, with zero-point motion. This is the rms force that the harmonic constants miss in them, as a share of the whole, at the first of 100, 300 and 600 K where it passes 40%. The test's supercell is smaller than the phonons', and has harmonic constants of its own. A large share need not shift an element's mean frequency much.

| T (K) | All atoms of F2 | C | F | Na | Si | Mn | Se | Pt | Pb |
| --- | --- | --- | --- | --- | --- | --- | --- | --- | --- |
| 300 | 35% | 23% | 41% | 54% | 26% | 20% | 31% | 21% | 40% |
| 600 | 52% | 28% | 58% | 76% | 33% | 36% | 42% | 25% | 60% |

The bars cover the sampling alone. Incoherent scattering, absorption, scattering by several phonons and the modes' widths are left out, as is which Q and E an instrument can reach. With the force constants interpolated between the supercell's own wave vectors, F2 has imaginary modes down to 0.08i THz, which are left out of any sum that meets them. At q = (0, 1/8, 0) in the conventional cell's reciprocal axes, interpolation gives 0.08i THz, and a supercell that holds that wave vector gives 0.19 THz. So that mode is an artefact of the interpolation. In F2 52% of the rms force at 600 K isn't harmonic, so its values at that temperature and above are rough. For Na in F2 54% of the rms force isn't harmonic at 300 K, so that element's motion is rough from there. No separate long-range electric term is added to the phonons, so the splitting of longitudinal from transverse optical modes is missing at Γ and rough near it. The potential has no spins, and magnetic scattering is left out.
